# Band edges against the vacuum: Cs5K5Rb6Tl5Au6Cl18F9, polymorph F1

The nominal charges in Cs5K5Rb6Tl5Au6Cl18F9 are Cs +1, K +1, Rb +1, Tl +1, Au +1, Cl -1 and F -1.

## Set-up

The slabs are cut from F1-176, the ordering of polymorph F1 that stands for the most weight at 300 K, 93%. The slabs are those of the surface energies, with the same indices.

A crystal's levels have no zero of their own, so a slab ties them to the vacuum. A thin slab's own levels are moved by its faces and by confinement, so the crystal's edges are carried into it instead, by the potential at the cores of the atoms in its middle. The ionisation energy runs from the valence top to the vacuum, and the electron affinity from the conduction bottom. Both depend on the face, through its dipole.

## The crystal

In r²SCAN+rVV10 on a 2×2×2 mesh, VASP printed the potential at each atom's core, and the levels at the k-points of the two edges:

```
 average (electrostatic) potential at core
       1-119.5186       2-119.2999       3-119.1193       4-119.2260       5-118.3482
       6-119.1690       7-119.1845       8-118.5941       9-119.0445      10-150.6883
      11-152.3125      12-150.7597      13-152.2942      14-152.4765      15-152.3092
      16-152.3642      17-150.7279      18-152.2924      19-152.2931      20-150.7545
      21-152.2168      22-151.0451      23-152.2237      24-152.2994      25-152.4408
      26-150.9487      27-152.4447      28 -83.6957      29 -83.4524      30 -83.6752
      31 -83.5684      32 -83.1481      33 -58.7811      34 -58.7901      35 -58.6947
      36 -58.9215      37 -58.3064      38 -58.9741      39 -75.9062      40 -75.9062
      41 -75.9243      42 -76.1643      43 -75.7223      44 -97.3699      45 -97.5402
      46 -97.6534      47 -97.3622      48 -97.7117      49 -97.8136      50 -57.0258
      51 -56.6834      52 -56.3465      53 -56.4091      54 -56.5827

 k-point     5 :       0.0000    0.0000    0.5000
  band No.  band energies     occupation 
    259       0.1794      2.00000
    260       0.2391      2.00000
    261       0.3463      2.00000
    262       3.8380      0.00000
    263       4.0023      0.00000
    264       4.2847      0.00000

 k-point     8 :       0.5000    0.5000    0.5000
  band No.  band energies     occupation 
    259       0.1838      2.00000
    260       0.2644      2.00000
    261       0.2860      2.00000
    262       3.6959      0.00000
    263       3.8638      0.00000
    264       4.3656      0.00000
```

The highest filled level is 0.346 eV and the lowest empty one 3.696, on the crystal's own zero. The band structure of this state, which has more k-points and is given with its DFT results, found its top 0.000 eV above the mesh's, so at 0.346 eV, and a gap of 3.349.

## The (1 0 −1) face

The slab has 54 atoms in 1 repeat of the crystal, and as cut is 11.5 Å thick. No thicker one was run in DFT.

This is VASP's electrostatic energy of an electron, averaged over planes, on the slab's own zero. Each pair is a height above the slab's middle in Å and the energy in eV.

```
−13.43 2.787; −12.93 2.787; −12.43 2.787; −11.93 2.787; −11.43 2.787; −10.93 2.788; −10.43 2.788; −9.93 2.788; −9.43 2.788; −8.93 2.788; −8.43 2.788; −7.93 2.785; −7.43 2.776; −6.93 2.729; −6.43 2.481; −5.93 1.365; −5.43 −0.317; −4.93 −0.962; −4.43 −1.413; −3.93 −1.760; −3.43 −2.483; −2.93 −2.116; −2.43 −2.637; −1.93 −4.159; −1.43 −3.463; −0.93 −3.869; −0.43 −4.453; 0.07 −4.969; 0.57 −3.554; 1.07 −4.104; 1.57 −4.573; 2.07 −4.857; 2.57 −4.093; 3.07 −2.937; 3.57 −1.794; 4.07 −1.015; 4.57 −0.859; 5.07 −0.006; 5.57 0.010; 6.07 0.288; 6.57 0.803; 7.07 1.011; 7.57 1.047; 8.07 1.053; 8.57 1.053; 9.07 1.053; 9.57 1.052; 10.07 1.052; 10.57 1.052; 11.07 1.051; 11.57 1.051; 12.07 1.051; 12.57 1.051; 13.07 1.051; 13.57 1.051
```

The vacuum level, read 1.5 Å from the cell's edge, is 2.787 eV below the slab and 1.051 above it. It changes by 0.000 eV over the next 0.7 Å inward.

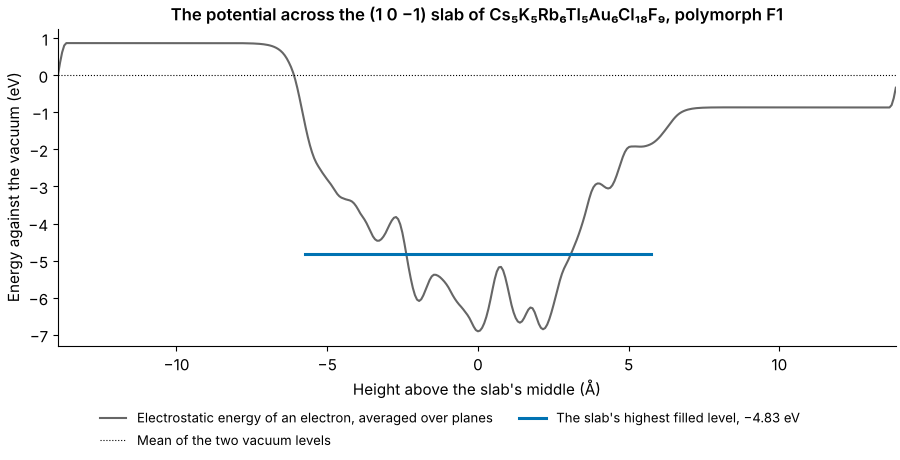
The potential across the (1 0 −1) slab in r²SCAN+rVV10, with the slab's own highest filled level. The step at the cell's edge is the dipole correction.

VASP printed the potential at each atom's core, and the levels at the k-points of the slab's highest filled one and its lowest empty one:

```
 average (electrostatic) potential at core
       1-122.0906       2-122.3342       3-121.6262       4-123.2462       5-123.4880
       6-123.6140       7-123.6621       8-123.4563       9-123.2889      10-155.0714
      11-154.9045      12-155.3546      13-154.0203      14-153.5256      15-155.5733
      16-155.6703      17-155.7325      18-155.8537      19-155.9824      20-155.8035
      21-155.0496      22-154.7234      23-156.2875      24-154.1841      25-156.0566
      26-155.7811      27-155.1954      28 -87.1206      29 -87.0765      30 -87.7088
      31 -87.8640      32 -87.7830      33 -62.5248      34 -62.2222      35 -62.6256
      36 -61.9511      37 -61.6086      38 -63.1734      39 -79.3727      40 -79.3687
      41 -80.4100      42 -80.0078      43 -81.1063      44-100.2756      45-100.7030
      46-101.1255      47-100.9322      48-101.6845      49-100.8738      50 -59.8213
      51 -60.6489      52 -60.7023      53 -61.2720      54 -60.7696

 k-point     1 :       0.0000    0.0000    0.0000
  band No.  band energies     occupation 
    259      -3.1042      2.00000
    260      -2.9989      2.00000
    261      -2.9095      2.00000
    262      -0.0898      0.00000
    263       0.3574      0.00000
    264       0.5601      0.00000

 k-point     2 :       0.5000    0.0000    0.0000
  band No.  band energies     occupation 
    259      -3.1068      2.00000
    260      -2.9985      2.00000
    261      -2.9206      2.00000
    262      -0.0903      0.00000
    263       0.3002      0.00000
    264       0.5078      0.00000
```

The potential at each atom's core, in eV, is compared with that at the same site of the crystal. The atoms marked as inner give the shift between the two zeros, and the others show how far the face's influence reaches.

| Atom | Height (Å) | In the slab | In the crystal | Shift | Inner |
| --- | --- | --- | --- | --- | --- |
| Cl 10 | −5.49 | −155.071 | −152.364 | −2.707 |  |
| Rb 33 | −5.47 | −62.525 | −58.974 | −3.551 |  |
| Au 44 | −5.05 | −100.276 | −97.653 | −2.622 |  |
| Cl 11 | −4.64 | −154.905 | −152.309 | −2.595 |  |
| Cs 39 | −4.42 | −79.373 | −75.906 | −3.466 |  |
| F 1 | −4.27 | −122.091 | −119.169 | −2.922 |  |
| Tl 50 | −3.94 | −59.821 | −56.683 | −3.138 |  |
| Cl 12 | −3.82 | −155.355 | −152.294 | −3.060 |  |
| Cl 13 | −3.57 | −154.020 | −150.755 | −3.266 |  |
| Rb 34 | −3.39 | −62.222 | −58.695 | −3.528 |  |
| F 2 | −3.15 | −122.334 | −119.119 | −3.215 |  |
| Cl 14 | −3.13 | −153.526 | −150.728 | −2.798 |  |
| Au 45 | −2.77 | −100.703 | −97.540 | −3.163 |  |
| Rb 35 | −2.67 | −62.626 | −58.922 | −3.704 |  |
| K 28 | −2.24 | −87.121 | −83.696 | −3.425 | yes |
| Cl 15 | −2.13 | −155.573 | −152.217 | −3.356 | yes |
| F 3 | −2.09 | −121.626 | −118.348 | −3.278 | yes |
| Rb 36 | −1.87 | −61.951 | −58.781 | −3.170 | yes |
| Cl 16 | −1.85 | −155.670 | −152.292 | −3.378 | yes |
| Rb 37 | −1.76 | −61.609 | −58.306 | −3.302 | yes |
| Cl 17 | −1.61 | −155.732 | −152.293 | −3.439 | yes |
| Cl 18 | −1.19 | −155.854 | −152.445 | −3.409 | yes |
| K 29 | −0.92 | −87.076 | −83.452 | −3.624 | yes |
| Cl 19 | −0.85 | −155.982 | −152.476 | −3.506 | yes |
| Au 46 | −0.78 | −101.126 | −97.712 | −3.414 | yes |
| Cl 20 | −0.42 | −155.804 | −152.299 | −3.504 | yes |
| Cs 40 | −0.14 | −79.369 | −75.722 | −3.646 | yes |
| Au 47 | 0.02 | −100.932 | −97.370 | −3.562 | yes |
| Au 48 | 0.05 | −101.684 | −97.814 | −3.871 | yes |
| Cl 21 | 0.14 | −155.050 | −151.045 | −4.005 | yes |
| Au 49 | 0.17 | −100.874 | −97.362 | −3.512 | yes |
| Cl 22 | 0.35 | −154.723 | −150.949 | −3.775 | yes |
| K 30 | 1.17 | −87.709 | −83.675 | −4.034 | yes |
| Cl 23 | 1.19 | −156.287 | −152.441 | −3.847 | yes |
| Cl 24 | 1.25 | −154.184 | −150.688 | −3.496 | yes |
| F 4 | 1.33 | −123.246 | −118.594 | −4.652 | yes |
| Tl 51 | 1.45 | −60.649 | −56.583 | −4.066 | yes |
| Cs 41 | 1.46 | −80.410 | −76.164 | −4.246 | yes |
| Cl 25 | 1.86 | −156.057 | −152.224 | −3.833 | yes |
| Rb 38 | 2.11 | −63.173 | −58.790 | −4.383 | yes |
| Cl 26 | 2.20 | −155.781 | −152.312 | −3.469 | yes |
| F 5 | 2.27 | −123.488 | −119.184 | −4.303 | yes |
| K 31 | 2.42 | −87.864 | −83.568 | −4.296 |  |
| Tl 53 | 2.81 | −61.272 | −57.026 | −4.246 |  |
| Cs 42 | 2.83 | −80.008 | −75.906 | −4.102 |  |
| F 6 | 2.83 | −123.614 | −119.300 | −4.314 |  |
| Tl 52 | 2.96 | −60.702 | −56.346 | −4.356 |  |
| F 7 | 3.21 | −123.662 | −119.519 | −4.143 |  |
| K 32 | 3.42 | −87.783 | −83.148 | −4.635 |  |
| F 8 | 3.67 | −123.456 | −119.044 | −4.412 |  |
| Cl 27 | 4.35 | −155.195 | −150.760 | −4.436 |  |
| F 9 | 4.36 | −123.289 | −119.226 | −4.063 |  |
| Tl 54 | 4.56 | −60.770 | −56.409 | −4.360 |  |
| Cs 43 | 5.66 | −81.106 | −75.924 | −5.182 |  |

The 28 inner atoms' mean shift is −3.697 eV, with a scatter of 0.242 about a slope that, if it went on, would drop 1.11 eV from the middle to a side.

No band edges are taken from this face, since its two sides differ, and its middle holds a field of about 0.2 V/Å, in a slab 11 Å thick. Its own highest filled level lies 5.70 and 3.96 eV under the vacuum below and above.

## The (100) face

The slab has 54 atoms in 1 repeat of the crystal, and as cut is 12.3 Å thick. No thicker one was run in DFT.

This is VASP's electrostatic energy of an electron, averaged over planes, on the slab's own zero. Each pair is a height above the slab's middle in Å and the energy in eV.

```
−13.86 3.280; −13.36 3.280; −12.86 3.280; −12.36 3.280; −11.86 3.280; −11.36 3.280; −10.86 3.280; −10.36 3.280; −9.86 3.279; −9.36 3.279; −8.86 3.278; −8.36 3.276; −7.86 3.272; −7.36 3.254; −6.86 3.161; −6.36 2.663; −5.86 1.545; −5.36 0.869; −4.86 −2.044; −4.36 −4.978; −3.86 −4.964; −3.36 −2.881; −2.86 −2.425; −2.36 −4.011; −1.86 −3.920; −1.36 −4.395; −0.86 −3.125; −0.36 −4.467; 0.14 −6.357; 0.64 −5.636; 1.14 −3.786; 1.64 −1.118; 2.14 −3.526; 2.64 −5.387; 3.14 −4.571; 3.64 −4.742; 4.14 −4.393; 4.64 −3.628; 5.14 −2.479; 5.64 −0.752; 6.14 0.724; 6.64 1.525; 7.14 1.682; 7.64 1.712; 8.14 1.718; 8.64 1.718; 9.14 1.718; 9.64 1.717; 10.14 1.716; 10.64 1.716; 11.14 1.715; 11.64 1.715; 12.14 1.714; 12.64 1.714; 13.14 1.714; 13.64 1.714
```

The vacuum level, read 1.5 Å from the cell's edge, is 3.280 eV below the slab and 1.714 above it. It changes by 0.000 eV over the next 0.7 Å inward.

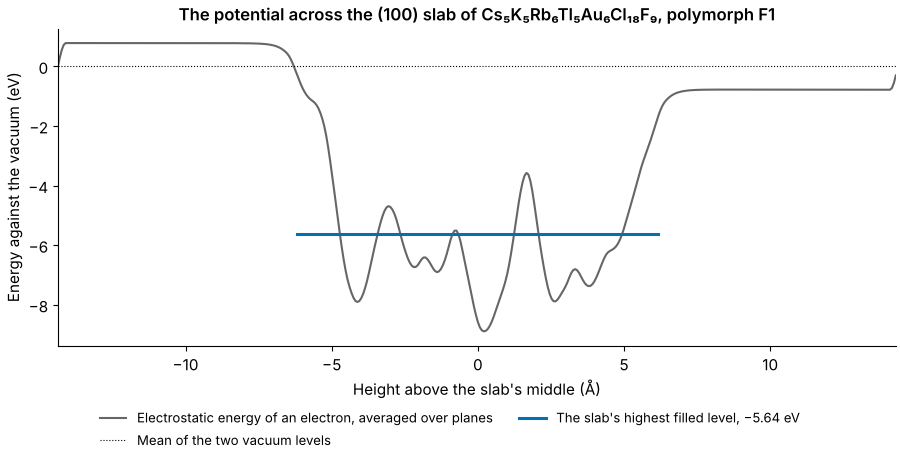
The potential across the (100) slab in r²SCAN+rVV10, with the slab's own highest filled level. The step at the cell's edge is the dipole correction.

VASP printed the potential at each atom's core, and the levels at the k-points of the slab's highest filled one and its lowest empty one:

```
 average (electrostatic) potential at core
       1-122.3330       2-123.0605       3-123.2897       4-123.3679       5-122.9477
       6-123.3824       7-123.4955       8-123.5236       9-123.9496      10-155.0828
      11-155.3925      12-155.4238      13-155.6685      14-155.6359      15-154.7022
      16-155.9460      17-156.4550      18-156.4048      19-155.0187      20-156.4624
      21-155.4203      22-156.8385      23-155.1611      24-155.5918      25-156.6218
      26-154.7313      27-156.4380      28 -87.6006      29 -87.3952      30 -87.9746
      31 -87.6861      32 -87.9907      33 -63.3162      34 -62.9205      35 -62.1246
      36 -63.5752      37 -63.2893      38 -63.3628      39 -80.3788      40 -79.9551
      41 -79.9558      42 -81.1072      43 -80.9545      44-100.7001      45-100.9499
      46-101.1286      47-101.6245      48-101.9629      49-101.7917      50 -60.6615
      51 -60.6267      52 -60.5286      53 -60.7137      54 -61.1123

 k-point     1 :       0.0000    0.0000    0.0000
  band No.  band energies     occupation 
    259      -3.5087      2.00000
    260      -3.4644      2.00000
    261      -3.1433      2.00000
    262      -0.2822      0.00000
    263       0.1894      0.00000
    264       0.3240      0.00000

 k-point     4 :       0.5000    0.5000    0.0000
  band No.  band energies     occupation 
    259      -3.5051      2.00000
    260      -3.4676      2.00000
    261      -3.1480      2.00000
    262      -0.3117      0.00000
    263       0.0308      0.00000
    264       0.2886      0.00000
```

The potential at each atom's core, in eV, is compared with that at the same site of the crystal. The atoms marked as inner give the shift between the two zeros, and the others show how far the face's influence reaches.

| Atom | Height (Å) | In the slab | In the crystal | Shift | Inner |
| --- | --- | --- | --- | --- | --- |
| Cl 10 | −5.84 | −155.083 | −152.445 | −2.638 |  |
| Cl 11 | −4.95 | −155.393 | −152.217 | −3.176 |  |
| Cl 12 | −4.56 | −155.424 | −152.364 | −3.060 |  |
| Au 44 | −4.36 | −100.700 | −97.370 | −3.330 |  |
| Au 45 | −4.30 | −100.950 | −97.653 | −3.296 |  |
| Cl 13 | −4.21 | −155.668 | −152.309 | −3.359 |  |
| Rb 33 | −4.03 | −63.316 | −58.781 | −4.535 |  |
| Au 46 | −3.99 | −101.129 | −97.814 | −3.315 |  |
| Cl 14 | −3.70 | −155.636 | −152.312 | −3.323 |  |
| Cs 39 | −3.46 | −80.379 | −75.906 | −4.473 |  |
| Cs 40 | −2.81 | −79.955 | −75.722 | −4.233 |  |
| F 1 | −2.43 | −122.333 | −118.348 | −3.985 |  |
| Tl 50 | −2.30 | −60.661 | −57.026 | −3.636 | yes |
| Rb 34 | −2.26 | −62.920 | −58.974 | −3.946 | yes |
| Rb 35 | −2.21 | −62.125 | −58.306 | −3.818 | yes |
| Cl 15 | −2.20 | −154.702 | −150.688 | −4.014 | yes |
| Cl 16 | −1.83 | −155.946 | −152.441 | −3.505 | yes |
| Cl 17 | −1.31 | −156.455 | −152.299 | −4.156 | yes |
| F 2 | −1.30 | −123.061 | −119.119 | −3.941 | yes |
| Cl 18 | −1.26 | −156.405 | −152.292 | −4.112 | yes |
| F 3 | −1.23 | −123.290 | −119.300 | −3.990 | yes |
| Tl 51 | −1.17 | −60.627 | −56.683 | −3.943 | yes |
| Cs 41 | −0.48 | −79.956 | −75.906 | −4.050 | yes |
| Cl 19 | −0.30 | −155.019 | −150.755 | −4.264 | yes |
| Au 47 | −0.18 | −101.624 | −97.540 | −4.084 | yes |
| K 28 | −0.07 | −87.601 | −83.452 | −4.148 | yes |
| K 29 | 0.15 | −87.395 | −83.148 | −4.247 | yes |
| F 4 | 0.25 | −123.368 | −119.169 | −4.199 | yes |
| F 5 | 0.33 | −122.948 | −118.594 | −4.354 | yes |
| Au 48 | 0.35 | −101.963 | −97.712 | −4.251 | yes |
| K 30 | 0.44 | −87.975 | −83.675 | −4.299 | yes |
| K 31 | 0.69 | −87.686 | −83.568 | −4.118 | yes |
| Cl 20 | 0.84 | −156.462 | −152.294 | −4.168 | yes |
| K 32 | 1.03 | −87.991 | −83.696 | −4.295 | yes |
| Cl 21 | 1.11 | −155.420 | −150.949 | −4.472 | yes |
| F 6 | 1.24 | −123.382 | −119.044 | −4.338 | yes |
| Cl 22 | 2.20 | −156.839 | −152.476 | −4.362 | yes |
| Cl 23 | 2.31 | −155.161 | −150.760 | −4.401 | yes |
| F 7 | 2.32 | −123.496 | −119.226 | −4.270 | yes |
| Rb 36 | 2.38 | −63.575 | −58.922 | −4.654 |  |
| F 8 | 2.80 | −123.524 | −119.184 | −4.339 |  |
| Rb 37 | 2.81 | −63.289 | −58.695 | −4.595 |  |
| Cl 24 | 2.86 | −155.592 | −151.045 | −4.547 |  |
| Tl 52 | 2.98 | −60.529 | −56.346 | −4.182 |  |
| Rb 38 | 3.09 | −63.363 | −58.790 | −4.573 |  |
| Tl 53 | 3.48 | −60.714 | −56.409 | −4.305 |  |
| F 9 | 3.78 | −123.950 | −119.519 | −4.431 |  |
| Cl 25 | 3.81 | −156.622 | −152.293 | −4.329 |  |
| Tl 54 | 3.85 | −61.112 | −56.583 | −4.530 |  |
| Cs 42 | 4.21 | −81.107 | −76.164 | −4.943 |  |
| Cs 43 | 4.58 | −80.954 | −75.924 | −5.030 |  |
| Au 49 | 4.75 | −101.792 | −97.362 | −4.430 |  |
| Cl 26 | 5.03 | −154.731 | −150.728 | −4.003 |  |
| Cl 27 | 5.70 | −156.438 | −152.224 | −4.214 |  |

The 27 inner atoms' mean shift is −4.125 eV, with a scatter of 0.131 about a slope that, if it went on, would drop 0.80 eV from the middle to a side.

No band edges are taken from this face, since its two sides differ, and its middle holds a field of about 0.1 V/Å, in a slab 12 Å thick. Its own highest filled level lies 6.42 and 4.86 eV under the vacuum below and above.

## The (001) face

The slab has 54 atoms in 1 repeat of the crystal, and as cut is 12.0 Å thick. No thicker one was run in DFT.

This is VASP's electrostatic energy of an electron, averaged over planes, on the slab's own zero. Each pair is a height above the slab's middle in Å and the energy in eV.

```
−13.71 2.700; −13.21 2.700; −12.71 2.700; −12.21 2.700; −11.71 2.700; −11.21 2.700; −10.71 2.699; −10.21 2.699; −9.71 2.699; −9.21 2.698; −8.71 2.698; −8.21 2.695; −7.71 2.687; −7.21 2.648; −6.71 2.441; −6.21 1.349; −5.71 −0.468; −5.21 −1.960; −4.71 −1.897; −4.21 −3.103; −3.71 −4.129; −3.21 −4.052; −2.71 −3.174; −2.21 −2.033; −1.71 −4.431; −1.21 −7.844; −0.71 −4.095; −0.21 −1.511; 0.29 −2.097; 0.79 −3.370; 1.29 −3.857; 1.79 −5.363; 2.29 −5.087; 2.79 −4.086; 3.29 −3.974; 3.79 −3.634; 4.29 −2.757; 4.79 −1.284; 5.29 0.039; 5.79 −0.226; 6.29 0.610; 6.79 1.703; 7.29 1.970; 7.79 2.026; 8.29 2.037; 8.79 2.040; 9.29 2.040; 9.79 2.040; 10.29 2.040; 10.79 2.040; 11.29 2.039; 11.79 2.039; 12.29 2.039; 12.79 2.039; 13.29 2.039; 13.79 2.039
```

The vacuum level, read 1.5 Å from the cell's edge, is 2.700 eV below the slab and 2.039 above it. It changes by 0.000 eV over the next 0.7 Å inward.

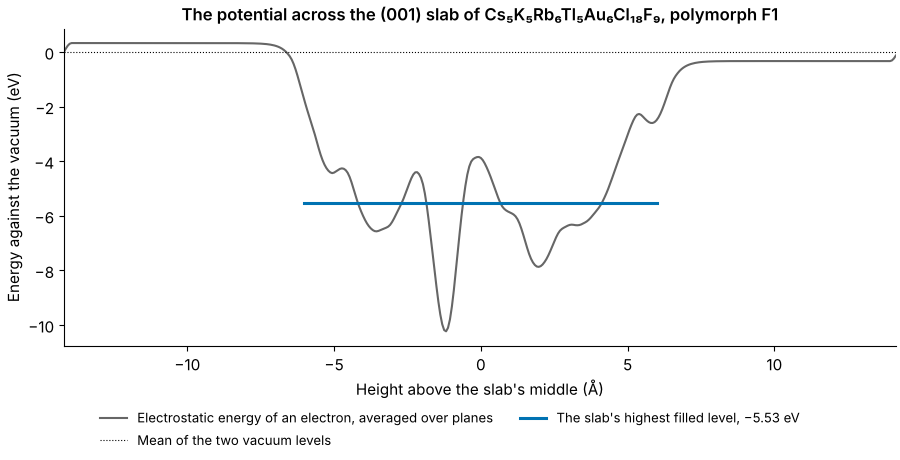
The potential across the (001) slab in r²SCAN+rVV10, with the slab's own highest filled level. The step at the cell's edge is the dipole correction.

VASP printed the potential at each atom's core, and the levels at the k-points of the slab's highest filled one and its lowest empty one:

```
 average (electrostatic) potential at core
       1-122.0334       2-122.3550       3-123.3763       4-123.0090       5-122.3765
       6-122.8051       7-123.5392       8-123.0966       9-123.4263      10-155.6937
      11-155.4894      12-155.7011      13-154.4645      14-155.7333      15-154.9610
      16-155.9458      17-155.8990      18-155.9324      19-154.8410      20-155.8923
      21-155.0462      22-154.2938      23-155.7391      24-156.4532      25-154.4903
      26-156.3671      27-155.6126      28 -87.1266      29 -87.3735      30 -87.6735
      31 -87.6846      32 -87.8840      33 -63.1046      34 -62.5114      35 -62.3829
      36 -62.0436      37 -62.8433      38 -64.1525      39 -80.0518      40 -79.8714
      41 -79.8822      42 -79.9143      43 -80.1040      44-100.8911      45-101.0043
      46-101.0323      47-101.1152      48-101.9224      49-101.0070      50 -59.8504
      51 -60.4674      52 -60.3011      53 -60.3984      54 -61.3244

 k-point     2 :       0.5000    0.0000    0.0000
  band No.  band energies     occupation 
    259      -3.5737      2.00000
    260      -3.4296      2.00000
    261      -3.1568      2.00000
    262      -0.2501      0.00000
    263       0.4210      0.00000
    264       0.4732      0.00000

 k-point     4 :       0.5000    0.5000    0.0000
  band No.  band energies     occupation 
    259      -3.5974      2.00000
    260      -3.3497      2.00000
    261      -3.1940      2.00000
    262      -0.2541      0.00000
    263       0.4216      0.00000
    264       0.4644      0.00000
```

The potential at each atom's core, in eV, is compared with that at the same site of the crystal. The atoms marked as inner give the shift between the two zeros, and the others show how far the face's influence reaches.

| Atom | Height (Å) | In the slab | In the crystal | Shift | Inner |
| --- | --- | --- | --- | --- | --- |
| Cl 10 | −5.81 | −155.694 | −152.293 | −3.401 |  |
| Rb 33 | −5.49 | −63.105 | −58.922 | −4.183 |  |
| F 1 | −5.20 | −122.033 | −119.169 | −2.864 |  |
| Cl 11 | −5.09 | −155.489 | −152.294 | −3.195 |  |
| Au 44 | −5.02 | −100.891 | −97.362 | −3.529 |  |
| Rb 34 | −4.33 | −62.511 | −58.974 | −3.537 |  |
| Cl 12 | −4.30 | −155.701 | −152.224 | −3.477 |  |
| K 28 | −3.92 | −87.127 | −83.696 | −3.431 |  |
| Cl 13 | −3.85 | −154.464 | −150.755 | −3.710 |  |
| Tl 50 | −3.60 | −59.850 | −56.683 | −3.167 |  |
| Cl 14 | −3.43 | −155.733 | −152.476 | −3.257 |  |
| Cs 39 | −3.06 | −80.052 | −76.164 | −3.888 |  |
| Au 45 | −3.03 | −101.004 | −97.540 | −3.464 |  |
| Cl 15 | −2.86 | −154.961 | −151.045 | −3.916 |  |
| Tl 51 | −2.65 | −60.467 | −56.583 | −3.885 |  |
| F 2 | −2.43 | −122.355 | −119.119 | −3.236 |  |
| Cs 40 | −1.72 | −79.871 | −75.906 | −3.965 | yes |
| Au 46 | −1.47 | −101.032 | −97.712 | −3.321 | yes |
| Au 47 | −1.34 | −101.115 | −97.653 | −3.462 | yes |
| Cl 16 | −1.32 | −155.946 | −152.364 | −3.582 | yes |
| Cl 17 | −1.32 | −155.899 | −152.309 | −3.590 | yes |
| K 29 | −1.20 | −87.374 | −83.452 | −3.921 | yes |
| Rb 35 | −1.10 | −62.383 | −58.790 | −3.593 | yes |
| Cl 18 | −1.02 | −155.932 | −152.292 | −3.640 | yes |
| Cl 19 | −0.98 | −154.841 | −150.949 | −3.892 | yes |
| F 3 | −0.90 | −123.376 | −119.519 | −3.858 | yes |
| F 4 | −0.35 | −123.009 | −119.184 | −3.825 | yes |
| F 5 | 0.00 | −122.376 | −118.348 | −4.028 | yes |
| Rb 36 | 0.04 | −62.044 | −58.306 | −3.737 | yes |
| Tl 52 | 0.19 | −60.301 | −56.346 | −3.955 | yes |
| Cl 20 | 0.61 | −155.892 | −152.299 | −3.593 | yes |
| K 30 | 0.61 | −87.674 | −83.675 | −3.998 | yes |
| F 6 | 0.90 | −122.805 | −118.594 | −4.211 | yes |
| Cs 41 | 1.41 | −79.882 | −75.924 | −3.958 | yes |
| Tl 53 | 1.46 | −60.398 | −56.409 | −3.989 | yes |
| Cl 21 | 1.47 | −155.046 | −150.728 | −4.318 | yes |
| Rb 37 | 1.67 | −62.843 | −58.781 | −4.062 | yes |
| K 31 | 1.86 | −87.685 | −83.568 | −4.116 | yes |
| Cl 22 | 2.02 | −154.294 | −150.760 | −3.534 | yes |
| F 7 | 2.18 | −123.539 | −119.226 | −4.313 | yes |
| Cs 42 | 2.25 | −79.914 | −75.722 | −4.192 |  |
| Cl 23 | 2.46 | −155.739 | −152.217 | −3.522 |  |
| F 8 | 2.63 | −123.097 | −119.044 | −4.052 |  |
| Cl 24 | 2.85 | −156.453 | −152.441 | −4.012 |  |
| K 32 | 3.28 | −87.884 | −83.148 | −4.736 |  |
| Cl 25 | 3.34 | −154.490 | −150.688 | −3.802 |  |
| Cs 43 | 3.48 | −80.104 | −75.906 | −4.198 |  |
| Au 48 | 3.88 | −101.922 | −97.814 | −4.109 |  |
| Rb 38 | 4.09 | −64.153 | −58.695 | −5.458 |  |
| F 9 | 4.12 | −123.426 | −119.300 | −4.126 |  |
| Au 49 | 4.21 | −101.007 | −97.370 | −3.637 |  |
| Cl 26 | 4.77 | −156.367 | −152.445 | −3.922 |  |
| Tl 54 | 5.67 | −61.324 | −57.026 | −4.299 |  |
| Cl 27 | 5.92 | −155.613 | −152.312 | −3.300 |  |

The 24 inner atoms' mean shift is −3.853 eV, with a scatter of 0.213 about a slope that, if it went on, would drop 0.73 eV from the middle to a side.

No band edges are taken from this face, since its two sides differ, and its middle holds a field of about 0.1 V/Å, in a slab 12 Å thick. Its own highest filled level lies 5.86 and 5.20 eV under the vacuum below and above.

## Limits

The faces are clean and in vacuum. Water, adsorbates or another termination add dipoles, which would move these levels. Spin–orbit coupling is left out, and would move an edge that lies on a heavy element. (1 0 −1) gives no band edges, since its two sides differ, and its middle holds a field of about 0.2 V/Å, in a slab 11 Å thick. (100) gives no band edges, since its two sides differ, and its middle holds a field of about 0.1 V/Å, in a slab 12 Å thick. (001) gives no band edges, since its two sides differ, and its middle holds a field of about 0.1 V/Å, in a slab 12 Å thick.
